# Inelastic neutron scattering: Ra2HoIn2I13, polymorph S1

The nominal charges in Ra2HoIn2I13 are Ra +2, Ho +3, In +3 and I -1.

The potential here is PET-MAD (pet-mad-s v1.6.0), an open one that learned r²SCAN and covers these elements. It has no spin–orbit coupling, and no bar covers that. Ra is given a mass of 226.03, and the heat and damage of radioactive decay are left out.

A neutron that creates a phonon loses that phonon's energy, so the scattering at each momentum transfer Q maps the spectrum. For one mode of angular frequency ω and eigenvector e, the strength is |Σ b·exp(−Q·U·Q/2)·(Q·e)/√m|²·(n + 1)·ħ/(2ω). Σ runs over the primitive cell's N atoms, b is the natural element's coherent scattering length in pymatgen's table, U the atom's mean square displacement, m its mass and n the mode's occupation. The dynamical matrix is taken at Q with the atoms' positions in its phases, so e already holds the phase factor through which the atoms interfere. S(Q, E) is the sum of the strengths in an energy bin, averaged over the directions of Q, and divided by N and by the bin's width. Modes under 0.1 THz are left out.

## Polymorph S1

The phonons are PET-MAD's, from a supercell of 144 atoms. In each of 40 shells of Q, 0.25 1/Å thick, 100 vectors were drawn at random. The table gives S(Q, E) in thousandths of fm² per meV and atom, averaged over ranges of Q in 1/Å. Empty rows are skipped. Below the optical modes the scattering comes from few of the vectors, and is the least sure. Warming fills the low modes, but its thermal factor also weakens every one-phonon line, so the warm spectrum can lie under the cold one at high energies.

| Energy (meV) | 20 K, Q 0 to 2 | 20 K, Q 2 to 4 | 20 K, Q 4 to 6 | 20 K, Q 6 to 8 | 20 K, Q 8 to 10 | 300 K, Q 2 to 10 |
| --- | --- | --- | --- | --- | --- | --- |
| 0.0 to 0.7 | 5.1 | 39.5 | 90.7 | 172.6 | 253.4 | 340.1 |
| 0.7 to 1.3 | 25.8 | 143.2 | 374.4 | 700.6 | 1022.9 | 1121.5 |
| 1.3 to 2.0 | 30.7 | 236.7 | 577.4 | 992.1 | 1392.5 | 1388.3 |
| 2.0 to 2.7 | 29.8 | 196.8 | 534.0 | 920.6 | 1179.5 | 993.2 |
| 2.7 to 3.4 | 21.2 | 158.5 | 413.9 | 740.8 | 1005.5 | 693.5 |
| 3.4 to 4.0 | 20.6 | 149.5 | 370.8 | 678.2 | 927.5 | 568.8 |
| 4.0 to 4.7 | 15.8 | 116.4 | 306.9 | 507.1 | 747.9 | 424.7 |
| 4.7 to 5.4 | 11.8 | 90.8 | 224.2 | 401.9 | 578.1 | 296.9 |
| 5.4 to 6.0 | 11.3 | 87.9 | 227.5 | 383.3 | 576.4 | 276.4 |
| 6.0 to 6.7 | 10.4 | 88.4 | 224.6 | 400.0 | 566.5 | 250.9 |
| 6.7 to 7.4 | 8.0 | 66.1 | 168.1 | 298.4 | 429.8 | 188.8 |
| 7.4 to 8.1 | 5.5 | 44.2 | 112.3 | 193.5 | 295.5 | 118.6 |
| 8.1 to 8.7 | 5.8 | 42.1 | 104.0 | 194.0 | 279.6 | 104.6 |
| 8.7 to 9.4 | 4.2 | 24.5 | 66.9 | 117.1 | 178.3 | 66.9 |
| 9.4 to 10.1 | 4.0 | 25.3 | 66.0 | 117.8 | 170.7 | 60.5 |
| 10.1 to 10.8 | 2.7 | 18.0 | 45.4 | 81.6 | 116.8 | 39.7 |
| 10.8 to 11.4 | 1.7 | 10.9 | 29.3 | 51.4 | 75.3 | 25.3 |
| 11.4 to 12.1 | 0.9 | 6.1 | 15.8 | 25.8 | 40.7 | 12.7 |
| 12.1 to 12.8 | 0.6 | 4.4 | 10.3 | 17.6 | 26.8 | 8.7 |
| 14.8 to 15.5 | 2.1 | 12.0 | 27.0 | 49.7 | 78.9 | 23.0 |
| 15.5 to 16.1 | 3.2 | 19.3 | 44.5 | 81.1 | 119.4 | 33.0 |
| 16.1 to 16.8 | 3.1 | 17.6 | 44.4 | 76.8 | 117.1 | 30.1 |
| 18.1 to 18.8 | 1.0 | 5.3 | 13.7 | 22.3 | 35.1 | 6.2 |
| 18.8 to 19.5 | 1.2 | 5.0 | 12.1 | 23.2 | 34.0 | 6.1 |
| 21.5 to 22.2 | 1.0 | 3.7 | 10.3 | 18.8 | 25.7 | 4.5 |
| 22.2 to 22.8 | 0.3 | 1.4 | 3.2 | 6.4 | 8.3 | 1.5 |
| 22.8 to 23.5 | 0.6 | 2.6 | 6.6 | 11.6 | 17.2 | 2.8 |
| 23.5 to 24.2 | 0.9 | 3.1 | 9.0 | 16.8 | 24.3 | 4.2 |
| 24.9 to 25.5 | 0.3 | 1.4 | 3.3 | 6.0 | 9.5 | 1.4 |
| 25.5 to 26.2 | 0.5 | 2.0 | 5.0 | 9.5 | 13.4 | 2.0 |

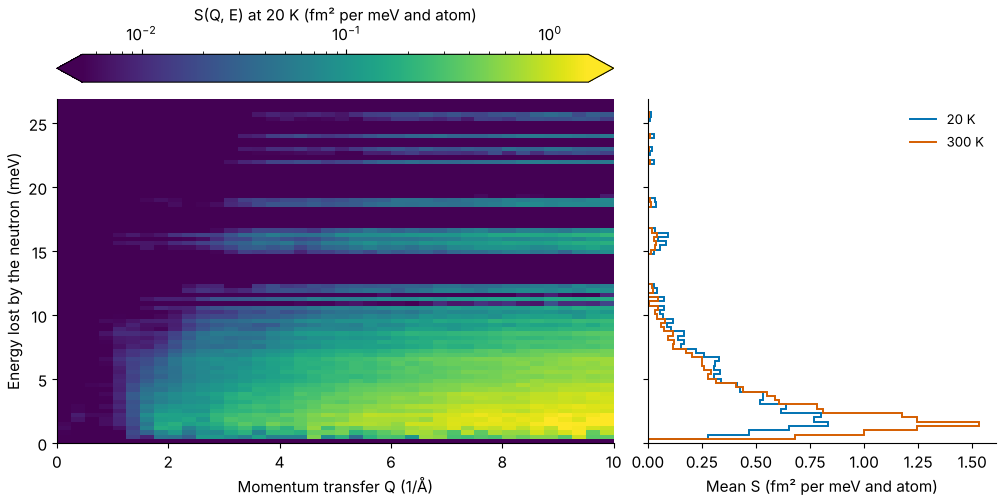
The coherent one-phonon scattering by a powder of S1 at 20 K (left, on a logarithmic scale), and its mean over Q from 2 to 10 1/Å at two temperatures (right). The speckle comes from sampling 100 vectors in each shell of Q.

These are the peaks of the mean spectrum at 20 K. A peak is a bin, 0.34 meV wide, that stands over three combined standard errors above the dip between it and any higher one. The search starts after the first bin that lies wholly above 0.1 THz, and at most the ten highest are listed.

| Energy (meV) | THz | S (fm² per meV and atom) | Standard error of S over ten batches of directions |
| --- | --- | --- | --- |
| 1.5 | 0.37 | 0.8324 | ±0.0342 |
| 5.5 | 1.34 | 0.3339 | ±0.0050 |
| 6.6 | 1.58 | 0.3277 | ±0.0036 |
| 7.9 | 1.91 | 0.1677 | ±0.0021 |
| 8.6 | 2.07 | 0.1682 | ±0.0016 |
| 9.6 | 2.32 | 0.1176 | ±0.0018 |
| 10.6 | 2.56 | 0.0769 | ±0.0014 |
| 11.3 | 2.72 | 0.0765 | ±0.0013 |
| 15.6 | 3.78 | 0.0833 | ±0.0014 |
| 16.3 | 3.94 | 0.0932 | ±0.0009 |

## Limits

As a test, six supercells were drawn from the harmonic phonons' own distribution of displacements, with zero-point motion. This is the rms force that the harmonic constants miss in them, as a share of the whole, at the first of 100, 300 and 600 K where it passes 40%. A large share need not shift an element's mean frequency much.

| T (K) | All atoms of S1 | In | I | Ho | Ra |
| --- | --- | --- | --- | --- | --- |
| 300 | 35% | 32% | 35% | 38% | 46% |
| 600 | 54% | 49% | 54% | 49% | 65% |

The bars cover the sampling alone. Incoherent scattering, absorption, scattering by several phonons and the modes' widths are left out, as is which Q and E an instrument can reach. With the force constants interpolated between the supercell's own wave vectors, S1 has imaginary modes down to 0.02i THz, which are left out of any sum that meets them. They may be artefacts of that interpolation. In S1 54% of the rms force at 600 K isn't harmonic, so its values at that temperature and above are rough. For Ra in S1 46% of the rms force isn't harmonic at 300 K, so that element's motion is rough from there. No separate long-range electric term is added to the phonons, so the splitting of longitudinal from transverse optical modes is missing at Γ and rough near it. Neutrons are strongly absorbed by natural In, and that absorption is left out.
